# Inelastic neutron scattering: Cs2SrRhCl7, polymorph F1

The nominal charges in Cs2SrRhCl7 are Cs +1, Sr +2, Rh +3 and Cl -1.

The phonons here are calculated in the learned interatomic potential that was used for the structure search.

A neutron that creates a phonon loses that phonon's energy, so the scattering at each momentum transfer Q maps the spectrum. For one mode of angular frequency ω and eigenvector e, the strength is |Σ b·exp(−Q·U·Q/2)·(Q·e)/√m|²·(n + 1)·ħ/(2ω). Σ runs over the primitive cell's N atoms, b is the natural element's coherent scattering length in pymatgen's table, U the atom's mean square displacement, m its mass and n the mode's occupation. The dynamical matrix is taken at Q with the atoms' positions in its phases, so e already holds the phase factor through which the atoms interfere. S(Q, E) is the sum of the strengths in an energy bin, averaged over the directions of Q, and divided by N and by the bin's width. Modes under 0.1 THz are left out.

Polymorph F1's values are those of ordering F1-1 (Pmc2_1, 44 atoms) alone. It stands for 100% of the weight at 300 K, which is its own and that of any other orderings that weren't calculated and are assigned to it. It is periodic, so disorder among the sites isn't included.

## Polymorph F1

The phonons are the learned potential's, from a supercell of 176 atoms. In each of 40 shells of Q, 0.25 1/Å thick, 100 vectors were drawn at random. The table gives S(Q, E) in thousandths of fm² per meV and atom, averaged over ranges of Q in 1/Å. Empty rows are skipped. Below the optical modes the scattering comes from few of the vectors, and is the least sure. Warming fills the low modes, but its thermal factor also weakens every one-phonon line, so the warm spectrum can lie under the cold one at high energies.

| Energy (meV) | 20 K, Q 0 to 2 | 20 K, Q 2 to 4 | 20 K, Q 4 to 6 | 20 K, Q 6 to 8 | 20 K, Q 8 to 10 | 300 K, Q 2 to 10 |
| --- | --- | --- | --- | --- | --- | --- |
| 0.0 to 1.1 | 0.9 | 13.8 | 54.4 | 106.9 | 214.7 | 397.9 |
| 1.1 to 2.3 | 3.5 | 57.7 | 148.6 | 232.7 | 395.8 | 783.0 |
| 2.3 to 3.4 | 7.7 | 120.4 | 272.8 | 504.4 | 767.1 | 1174.4 |
| 3.4 to 4.6 | 12.3 | 158.1 | 370.6 | 655.3 | 1024.4 | 1237.3 |
| 4.6 to 5.7 | 12.0 | 125.9 | 316.2 | 550.0 | 804.4 | 838.3 |
| 5.7 to 6.9 | 13.5 | 122.0 | 309.1 | 550.8 | 802.7 | 689.3 |
| 6.9 to 8.0 | 13.8 | 124.6 | 298.0 | 552.5 | 806.7 | 626.4 |
| 8.0 to 9.2 | 17.2 | 157.9 | 391.1 | 689.3 | 1022.6 | 718.3 |
| 9.2 to 10.3 | 11.6 | 105.5 | 256.9 | 447.3 | 666.2 | 408.8 |
| 10.3 to 11.5 | 11.4 | 103.1 | 261.0 | 462.2 | 638.0 | 393.8 |
| 11.5 to 12.6 | 11.9 | 99.4 | 243.9 | 447.1 | 615.8 | 342.0 |
| 12.6 to 13.8 | 7.9 | 60.3 | 144.7 | 266.2 | 398.2 | 195.5 |
| 13.8 to 14.9 | 6.3 | 53.2 | 136.0 | 234.4 | 340.4 | 161.1 |
| 14.9 to 16.1 | 6.2 | 49.8 | 133.2 | 226.5 | 329.5 | 153.1 |
| 16.1 to 17.2 | 3.4 | 29.5 | 71.4 | 125.4 | 163.6 | 80.0 |
| 17.2 to 18.4 | 4.1 | 27.2 | 76.2 | 127.7 | 194.7 | 80.0 |
| 18.4 to 19.5 | 17.2 | 115.5 | 300.8 | 513.3 | 743.5 | 286.3 |
| 19.5 to 20.7 | 6.5 | 38.3 | 106.0 | 180.7 | 252.1 | 103.1 |
| 20.7 to 21.8 | 14.2 | 84.5 | 209.6 | 363.9 | 527.8 | 201.7 |
| 21.8 to 22.9 | 14.7 | 87.3 | 216.1 | 377.6 | 554.3 | 216.4 |
| 22.9 to 24.1 | 7.9 | 44.5 | 113.9 | 192.5 | 285.6 | 108.4 |
| 24.1 to 25.2 | 4.5 | 24.1 | 60.6 | 103.0 | 148.9 | 56.1 |
| 25.2 to 26.4 | 0.2 | 1.9 | 6.2 | 10.0 | 13.8 | 5.2 |
| 26.4 to 27.5 | 7.3 | 39.5 | 94.5 | 165.8 | 250.2 | 89.0 |
| 27.5 to 28.7 | 5.6 | 32.8 | 86.7 | 147.5 | 217.5 | 80.0 |
| 28.7 to 29.8 | 5.6 | 29.0 | 71.1 | 130.6 | 196.7 | 66.4 |
| 29.8 to 31.0 | 1.0 | 5.6 | 12.7 | 29.0 | 35.4 | 11.4 |
| 31.0 to 32.1 | 2.6 | 11.6 | 31.9 | 49.7 | 80.9 | 24.1 |
| 32.1 to 33.3 | 0.1 | 0.6 | 1.7 | 3.6 | 5.1 | 1.5 |
| 33.3 to 34.4 | 1.7 | 19.4 | 47.2 | 86.9 | 123.6 | 39.7 |
| 34.4 to 35.6 | 2.5 | 21.6 | 49.6 | 100.6 | 142.3 | 44.3 |
| 35.6 to 36.7 | 2.2 | 21.8 | 55.8 | 103.7 | 141.9 | 47.5 |
| 36.7 to 37.9 | 4.1 | 27.0 | 67.2 | 120.7 | 167.0 | 54.7 |
| 37.9 to 39.0 | 2.0 | 10.2 | 24.3 | 43.5 | 59.6 | 20.2 |
| 39.0 to 40.2 | 5.0 | 22.7 | 64.3 | 117.0 | 167.9 | 52.2 |
| 40.2 to 41.3 | 2.4 | 10.4 | 32.9 | 59.0 | 84.9 | 26.1 |
| 41.3 to 42.5 | 3.3 | 14.2 | 45.4 | 79.2 | 114.7 | 35.5 |
| 42.5 to 43.6 | 1.6 | 6.5 | 19.3 | 33.7 | 50.7 | 15.8 |
| 43.6 to 44.8 | 0.4 | 1.5 | 4.3 | 8.4 | 12.2 | 3.7 |

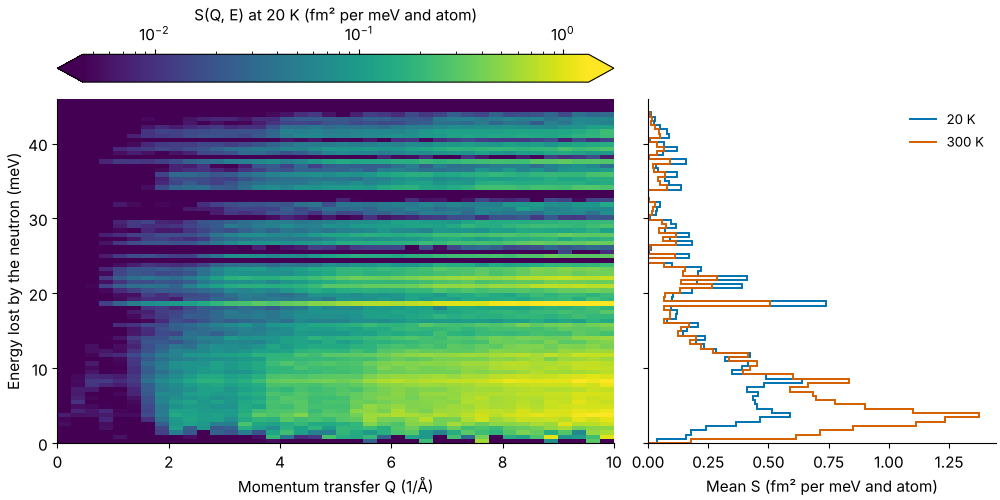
The coherent one-phonon scattering by a powder of F1 at 20 K (left, on a logarithmic scale), and its mean over Q from 2 to 10 1/Å at two temperatures (right). The speckle comes from sampling 100 vectors in each shell of Q.

These are the peaks of the mean spectrum at 20 K. A peak is a bin, 0.57 meV wide, that stands over three combined standard errors above the dip between it and any higher one. The search starts after the first bin that lies wholly above 0.1 THz, and at most the ten highest are listed.

| Energy (meV) | THz | S (fm² per meV and atom) | Standard error of S over ten batches of directions |
| --- | --- | --- | --- |
| 3.7 | 0.90 | 0.5910 | ±0.0081 |
| 8.3 | 2.01 | 0.6389 | ±0.0084 |
| 10.6 | 2.57 | 0.4146 | ±0.0066 |
| 11.8 | 2.84 | 0.4221 | ±0.0088 |
| 14.1 | 3.40 | 0.2379 | ±0.0027 |
| 15.8 | 3.82 | 0.2069 | ±0.0036 |
| 18.6 | 4.51 | 0.7375 | ±0.0027 |
| 20.9 | 5.06 | 0.3882 | ±0.0035 |
| 22.1 | 5.34 | 0.4120 | ±0.0039 |
| 23.2 | 5.62 | 0.2204 | ±0.0024 |

## Limits

As a test, six supercells were drawn from the harmonic phonons' own distribution of displacements, with zero-point motion. This is the rms force that the harmonic constants miss in them, as a share of the whole, at the first of 100, 300 and 600 K where it passes 40%. A large share need not shift an element's mean frequency much.

| T (K) | All atoms of F1 | Cl | Sr | Rh | Cs |
| --- | --- | --- | --- | --- | --- |
| 300 | 27% | 27% | 31% | 17% | 46% |
| 600 | 41% | 41% | 45% | 27% | 60% |

The bars cover the sampling alone. Incoherent scattering, absorption, scattering by several phonons and the modes' widths are left out, as is which Q and E an instrument can reach. In F1 41% of the rms force at 600 K isn't harmonic, so its values at that temperature and above are rough. For Cs in F1 46% of the rms force isn't harmonic at 300 K, so that element's motion is rough from there. No separate long-range electric term is added to the phonons, so the splitting of longitudinal from transverse optical modes is missing at Γ and rough near it. Neutrons are strongly absorbed by natural Rh, and that absorption is left out.
